# The search for the structures of Sn5PbCO4

The nominal charges in Sn5PbCO4 are Sn +2, Pb +2, C -4 and O -2. A search relaxed 43696 starts, in cells of up to 44 atoms, and found 4725 distinct states, numbered from the lowest. These energies come from a learned interatomic potential, not from DFT, and are for static structures at zero pressure. They are in meV per atom above the lowest state. A structure is given by its space group, its conventional cell in Å and degrees, and one atom of each site, with its Wyckoff position and fractional coordinates. Wave vectors and meshes refer to the primitive cell that was calculated, which isn't always the one printed. An atom's neighbours are those within 1.2 times the distance of its nearest, with each distance scaled by the two atoms' covalent radii, and any within the sum of those radii.

## The course of the search

Of the states, 67 lie within 5 meV/atom of the lowest, 447 within 10, 932 within 25, 2454 within 50 and 3163 within 100. After the first search, 3 more lineages each began from starts of their own, and then all were merged. Before the merger the first search ended at +6.3 meV/atom, and the others at +28.4, +3.8 and +23.0. No start reached the lowest state directly: it came from changing or reordering another, so a lower state may well exist. Within 50 meV/atom of it, starts reached 2452 states, 1723 of them only once and 209 twice. By the Chao1 estimate about 7064 more in that range were missed.

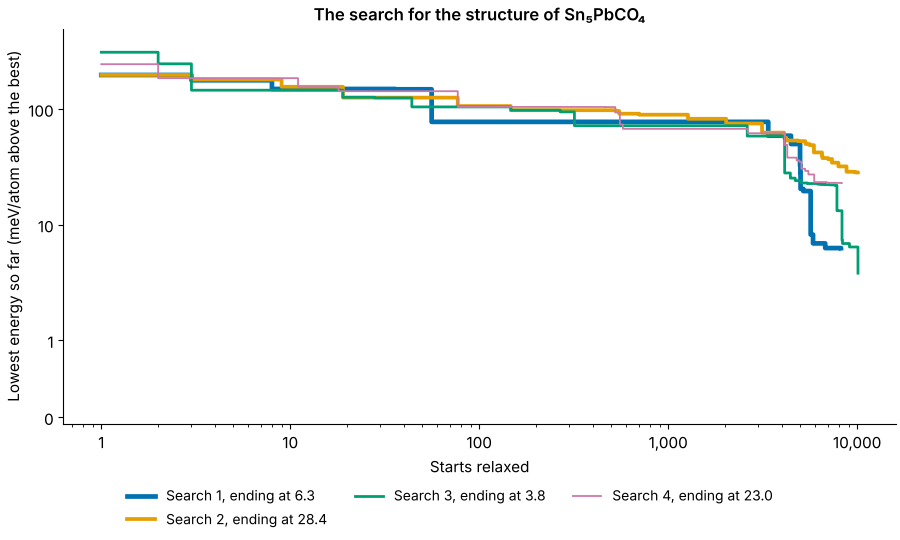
The lowest energy against the number of starts in 4 independent searches, which ended at 6.3, 28.4, 3.8 and 23.0 meV/atom above the lowest state. They were then merged, and 6,930 more starts, not shown, lowered it by 3.8 meV/atom. The energy axis is linear up to 1 meV/atom and logarithmic above.

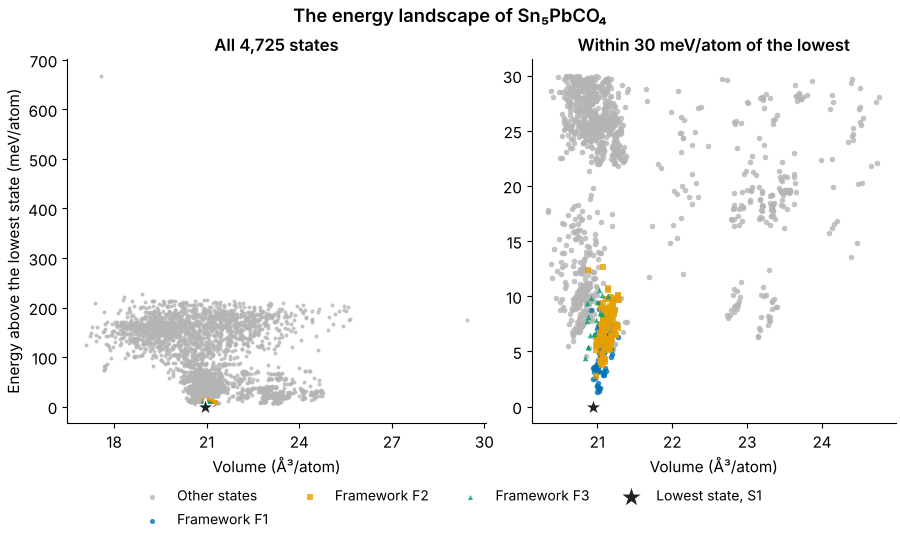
The energy and volume of the 4,725 states that the search relaxed fully, of which 1,412 lie within 30 meV/atom of the lowest. The lowest, S1, has space group P1 and 20.94 Å³/atom. Only the lower starts were followed to the end, so high states are under-counted. A framework's colour marks any state that loosely matches its geometry, in a cell of any size.

## The low-lying structures

S1, with 44 atoms in the cell that was calculated:
P1; a 7.484, b 8.702, c 14.710, α 81.6, β 76.5, γ 89.2
Sn 0.091 0.748 0.359
Sn 0.345 0.186 0.858
Sn 0.842 0.113 0.854
Sn 0.871 0.543 0.145
Sn 0.367 0.620 0.140
Sn 0.158 0.365 0.644
Sn 0.756 0.929 0.443
Sn 0.958 0.146 0.552
Sn 0.309 0.964 0.443
Sn 0.718 0.413 0.642
Sn 0.099 0.563 0.842
Sn 0.572 0.491 0.879
Sn 0.127 0.934 0.121
Sn 0.603 0.988 0.155
Sn 0.504 0.190 0.559
Sn 0.549 0.693 0.358
Sn 0.450 0.651 0.572
Sn 0.002 0.685 0.569
Sn 0.815 0.466 0.431
Sn 0.264 0.430 0.432
Pb 0.201 0.929 0.666
Pb 0.669 0.879 0.667
Pb 0.072 0.199 0.331
Pb 0.599 0.236 0.335
C 0.396 0.248 0.056
C 0.298 0.774 0.943
C 0.782 0.830 0.994
C 0.925 0.329 0.003
O 0.217 0.891 0.976
O 0.465 0.383 0.023
O 0.403 0.685 0.985
O 0.750 0.747 0.078
O 0.280 0.744 0.862
O 0.298 0.175 0.013
O 0.095 0.676 0.139
O 0.612 0.242 0.864
O 0.986 0.474 0.001
O 0.726 0.976 0.996
O 0.844 0.250 0.077
O 0.417 0.182 0.136
O 0.960 0.287 0.919
O 0.856 0.783 0.920
O 0.381 0.860 0.143
O 0.328 0.428 0.850
Sn has 0 or 3 O at 2.03–2.32 Å; Pb has 0 or 1 O at 3.27 Å; C–O contacts of 1.22–1.34 Å.
Volume 20.94 Å³/atom. Energy 0.0 meV/atom.
By those neighbours, the Sn polyhedra share corners and edges with one another and form isolated groups and chains; no two Pb share an anion. All the bonds between cations and anions together form isolated groups and chains.

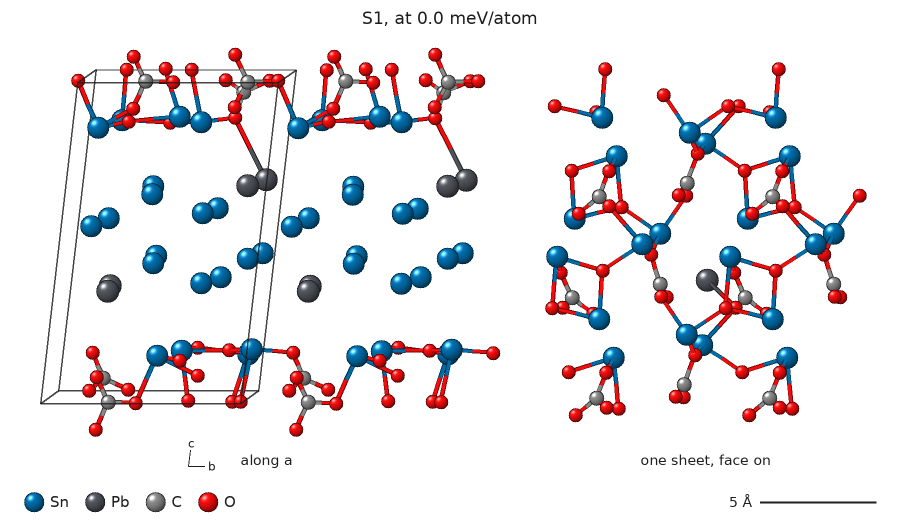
S1, at 0.0 meV/atom, seen along a (left) and as one sheet, face on (right), with its conventional cell outlined.

S2, with 44 atoms in the cell that was calculated:
P1; a 7.476, b 8.697, c 14.780, α 81.7, β 76.4, γ 89.3
Sn 0.347 0.186 0.856
Sn 0.845 0.112 0.855
Sn 0.872 0.543 0.145
Sn 0.372 0.621 0.138
Sn 0.159 0.369 0.644
Sn 0.755 0.933 0.446
Sn 0.962 0.150 0.553
Sn 0.310 0.966 0.443
Sn 0.718 0.415 0.643
Sn 0.597 0.232 0.347
Sn 0.101 0.562 0.843
Sn 0.576 0.490 0.878
Sn 0.131 0.936 0.117
Sn 0.604 0.992 0.155
Sn 0.500 0.186 0.564
Sn 0.556 0.698 0.359
Sn 0.450 0.649 0.572
Sn 0.000 0.685 0.566
Sn 0.808 0.457 0.433
Sn 0.270 0.427 0.432
Pb 0.196 0.921 0.666
Pb 0.091 0.746 0.351
Pb 0.669 0.878 0.667
Pb 0.068 0.194 0.331
C 0.396 0.248 0.054
C 0.302 0.774 0.942
C 0.785 0.830 0.995
C 0.926 0.330 0.003
O 0.221 0.891 0.974
O 0.466 0.383 0.022
O 0.408 0.687 0.985
O 0.753 0.748 0.079
O 0.286 0.743 0.862
O 0.299 0.175 0.011
O 0.098 0.677 0.139
O 0.614 0.241 0.863
O 0.988 0.474 0.001
O 0.728 0.976 0.996
O 0.845 0.251 0.076
O 0.416 0.183 0.135
O 0.962 0.288 0.919
O 0.858 0.783 0.921
O 0.382 0.861 0.143
O 0.330 0.427 0.849
Sn has 0 or 3 O at 2.03–2.33 Å; Pb has 0 to 2 O at 3.27–3.35 Å (uncounted ones from 3.42); C–O contacts of 1.22–1.34 Å.
Volume 21.00 Å³/atom. Energy +1.4 meV/atom.
By those neighbours, the Sn polyhedra share corners and edges with one another and form isolated groups and chains; no two Pb share an anion. All the bonds between cations and anions together form isolated groups and chains.

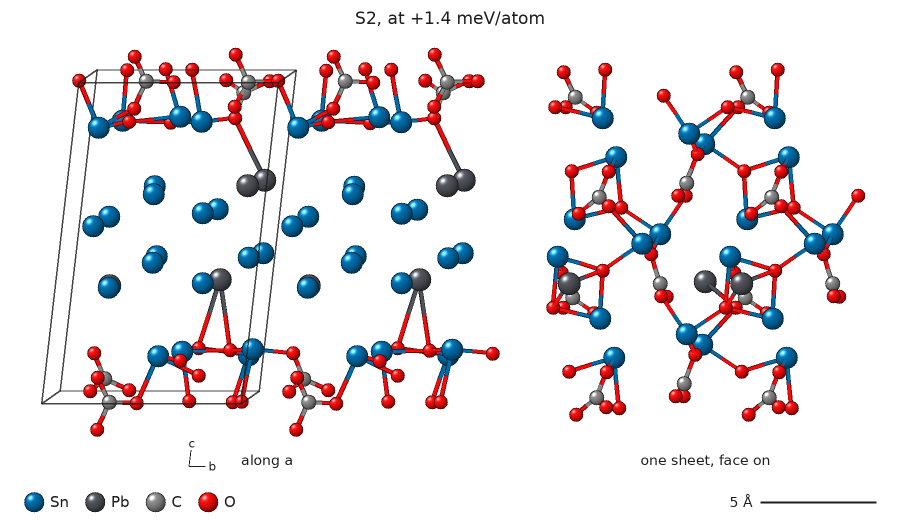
S2, at +1.4 meV/atom, seen along a (left) and as one sheet, face on (right), with its conventional cell outlined.

S3, with 44 atoms in the cell that was calculated:
P1; a 7.493, b 8.684, c 14.751, α 81.8, β 76.9, γ 89.4
Sn 0.090 0.744 0.358
Sn 0.344 0.184 0.858
Sn 0.840 0.109 0.854
Sn 0.871 0.542 0.143
Sn 0.366 0.617 0.140
Sn 0.168 0.368 0.642
Sn 0.760 0.931 0.438
Sn 0.963 0.146 0.551
Sn 0.674 0.888 0.652
Sn 0.305 0.963 0.441
Sn 0.097 0.560 0.843
Sn 0.570 0.492 0.881
Sn 0.129 0.933 0.120
Sn 0.606 0.985 0.154
Sn 0.504 0.188 0.555
Sn 0.552 0.691 0.356
Sn 0.453 0.658 0.568
Sn 0.002 0.688 0.568
Sn 0.812 0.463 0.432
Sn 0.263 0.432 0.431
Pb 0.208 0.929 0.665
Pb 0.068 0.202 0.330
Pb 0.712 0.412 0.649
Pb 0.594 0.237 0.333
C 0.400 0.245 0.056
C 0.296 0.771 0.943
C 0.782 0.827 0.994
C 0.926 0.327 0.002
O 0.219 0.889 0.976
O 0.471 0.380 0.023
O 0.400 0.681 0.986
O 0.749 0.745 0.078
O 0.277 0.743 0.863
O 0.301 0.173 0.013
O 0.095 0.675 0.138
O 0.612 0.241 0.862
O 0.985 0.472 0.001
O 0.724 0.974 0.995
O 0.848 0.247 0.076
O 0.421 0.179 0.136
O 0.960 0.284 0.919
O 0.856 0.781 0.920
O 0.382 0.857 0.142
O 0.326 0.426 0.851
Sn has 0 or 3 O at 2.03–2.32 Å; Pb has 0 to 2 O at 3.20–3.67 Å (uncounted ones from 3.46); C–O contacts of 1.22–1.34 Å.
Volume 21.03 Å³/atom. Energy +1.4 meV/atom.
By those neighbours, the Sn polyhedra share corners and edges with one another and form isolated groups and chains; no two Pb share an anion. All the bonds between cations and anions together form isolated groups and chains.

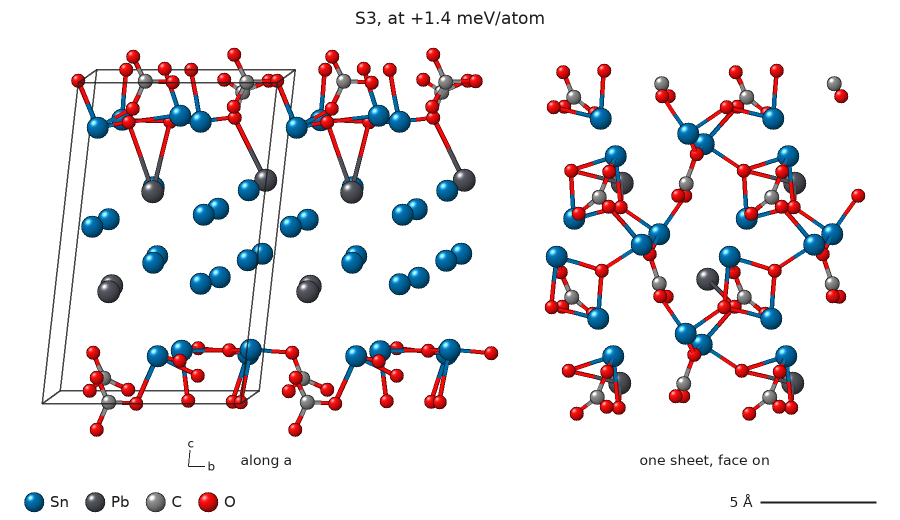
S3, at +1.4 meV/atom, seen along a (left) and as one sheet, face on (right), with its conventional cell outlined.

S4, with 44 atoms in the cell that was calculated:
P1; a 7.479, b 8.693, c 14.829, α 81.6, β 75.8, γ 89.4
Sn 0.192 0.925 0.654
Sn 0.078 0.739 0.359
Sn 0.348 0.189 0.860
Sn 0.848 0.115 0.855
Sn 0.869 0.544 0.144
Sn 0.366 0.620 0.142
Sn 0.157 0.372 0.644
Sn 0.756 0.935 0.443
Sn 0.956 0.146 0.553
Sn 0.301 0.959 0.438
Sn 0.107 0.569 0.843
Sn 0.577 0.495 0.882
Sn 0.128 0.934 0.122
Sn 0.604 0.989 0.155
Sn 0.487 0.181 0.557
Sn 0.552 0.693 0.357
Sn 0.442 0.657 0.569
Sn 0.990 0.684 0.569
Sn 0.802 0.460 0.434
Sn 0.260 0.431 0.432
Pb 0.653 0.879 0.666
Pb 0.069 0.205 0.331
Pb 0.697 0.403 0.650
Pb 0.596 0.236 0.334
C 0.399 0.248 0.057
C 0.305 0.775 0.945
C 0.785 0.832 0.995
C 0.928 0.332 0.003
O 0.224 0.892 0.978
O 0.471 0.384 0.025
O 0.407 0.686 0.988
O 0.751 0.749 0.079
O 0.290 0.747 0.865
O 0.301 0.177 0.014
O 0.094 0.677 0.140
O 0.618 0.245 0.864
O 0.988 0.477 0.002
O 0.727 0.978 0.997
O 0.848 0.251 0.077
O 0.418 0.182 0.137
O 0.964 0.290 0.919
O 0.861 0.786 0.922
O 0.380 0.860 0.145
O 0.334 0.431 0.852
Sn has 0 or 3 O at 2.03–2.32 Å; Pb has 0 or 2 O at 3.18–3.55 Å (uncounted ones from 3.41); C–O contacts of 1.23–1.34 Å.
Volume 21.01 Å³/atom. Energy +1.6 meV/atom.
By those neighbours, the Sn polyhedra share corners and edges with one another and form isolated groups and chains; no two Pb share an anion. All the bonds between cations and anions together form isolated groups and chains.

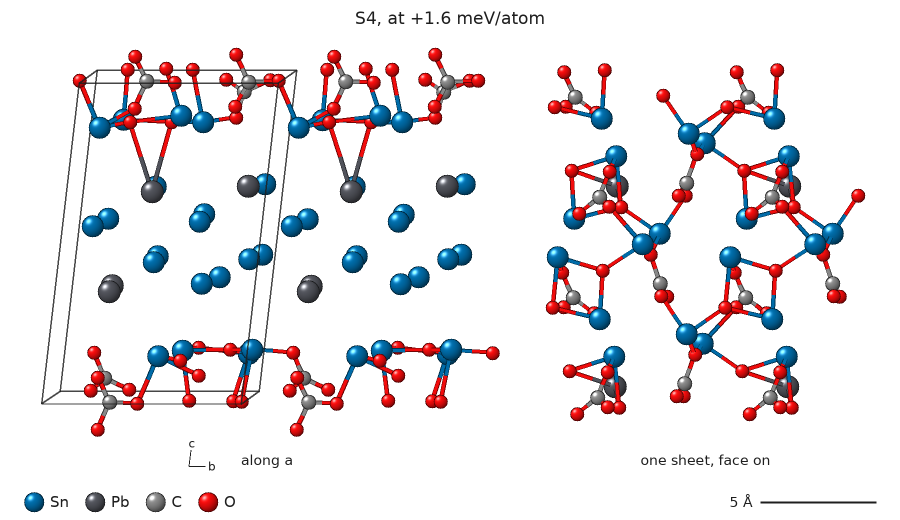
S4, at +1.6 meV/atom, seen along a (left) and as one sheet, face on (right), with its conventional cell outlined.

S5, with 44 atoms in the cell that was calculated:
P1; a 7.498, b 8.680, c 14.744, α 81.7, β 77.0, γ 89.3
Sn 0.086 0.742 0.358
Sn 0.348 0.187 0.859
Sn 0.844 0.113 0.855
Sn 0.876 0.543 0.144
Sn 0.370 0.619 0.141
Sn 0.170 0.369 0.641
Sn 0.759 0.932 0.440
Sn 0.958 0.149 0.553
Sn 0.303 0.969 0.438
Sn 0.056 0.200 0.339
Sn 0.101 0.563 0.843
Sn 0.572 0.495 0.882
Sn 0.133 0.936 0.121
Sn 0.610 0.986 0.154
Sn 0.503 0.185 0.554
Sn 0.546 0.696 0.358
Sn 0.447 0.655 0.568
Sn 0.005 0.687 0.567
Sn 0.808 0.464 0.432
Sn 0.261 0.427 0.429
Pb 0.202 0.929 0.664
Pb 0.669 0.877 0.663
Pb 0.711 0.413 0.649
Pb 0.600 0.241 0.331
C 0.405 0.248 0.056
C 0.298 0.775 0.944
C 0.785 0.829 0.994
C 0.930 0.329 0.003
O 0.219 0.892 0.977
O 0.473 0.384 0.024
O 0.402 0.684 0.986
O 0.753 0.747 0.078
O 0.280 0.746 0.863
O 0.306 0.176 0.014
O 0.098 0.677 0.139
O 0.616 0.244 0.864
O 0.990 0.474 0.001
O 0.728 0.976 0.996
O 0.852 0.249 0.076
O 0.428 0.181 0.136
O 0.965 0.286 0.919
O 0.858 0.783 0.920
O 0.386 0.859 0.143
O 0.330 0.429 0.852
Sn has 0 or 3 O at 2.03–2.32 Å; Pb has 0 to 2 O at 3.21–3.66 Å (uncounted ones from 3.51); C–O contacts of 1.22–1.34 Å.
Volume 21.02 Å³/atom. Energy +1.7 meV/atom.
By those neighbours, the Sn polyhedra share corners and edges with one another and form isolated groups and chains; no two Pb share an anion. All the bonds between cations and anions together form isolated groups and chains.

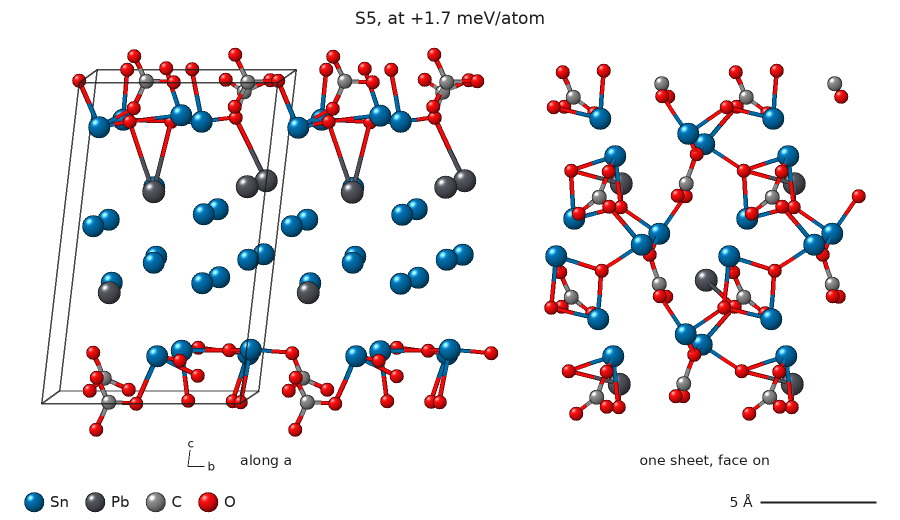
S5, at +1.7 meV/atom, seen along a (left) and as one sheet, face on (right), with its conventional cell outlined.

S6, with 44 atoms in the cell that was calculated:
P1; a 7.499, b 8.685, c 14.758, α 81.6, β 76.7, γ 89.1
Sn 0.097 0.744 0.359
Sn 0.341 0.185 0.861
Sn 0.837 0.110 0.857
Sn 0.873 0.542 0.146
Sn 0.368 0.619 0.141
Sn 0.761 0.927 0.439
Sn 0.959 0.142 0.553
Sn 0.675 0.882 0.656
Sn 0.309 0.962 0.443
Sn 0.717 0.411 0.642
Sn 0.095 0.565 0.846
Sn 0.569 0.491 0.880
Sn 0.127 0.934 0.123
Sn 0.602 0.989 0.156
Sn 0.512 0.186 0.557
Sn 0.551 0.689 0.357
Sn 0.459 0.656 0.570
Sn 0.001 0.686 0.570
Sn 0.819 0.466 0.432
Sn 0.266 0.429 0.436
Pb 0.211 0.930 0.666
Pb 0.161 0.359 0.653
Pb 0.074 0.203 0.332
Pb 0.598 0.236 0.336
C 0.394 0.248 0.057
C 0.296 0.774 0.946
C 0.782 0.828 0.997
C 0.922 0.328 0.004
O 0.215 0.892 0.978
O 0.463 0.384 0.024
O 0.403 0.687 0.987
O 0.750 0.746 0.081
O 0.275 0.744 0.866
O 0.295 0.175 0.015
O 0.096 0.675 0.140
O 0.608 0.240 0.866
O 0.984 0.472 0.003
O 0.724 0.974 0.998
O 0.842 0.249 0.078
O 0.417 0.183 0.137
O 0.957 0.285 0.921
O 0.856 0.782 0.923
O 0.380 0.859 0.144
O 0.324 0.427 0.851
Sn has 0 or 3 O at 2.03–2.32 Å; Pb has 0 or 1 O at 3.28 Å; C–O contacts of 1.23–1.34 Å.
Volume 21.03 Å³/atom. Energy +1.7 meV/atom.
By those neighbours, the Sn polyhedra share corners and edges with one another and form isolated groups and chains; no two Pb share an anion. All the bonds between cations and anions together form isolated groups and chains.

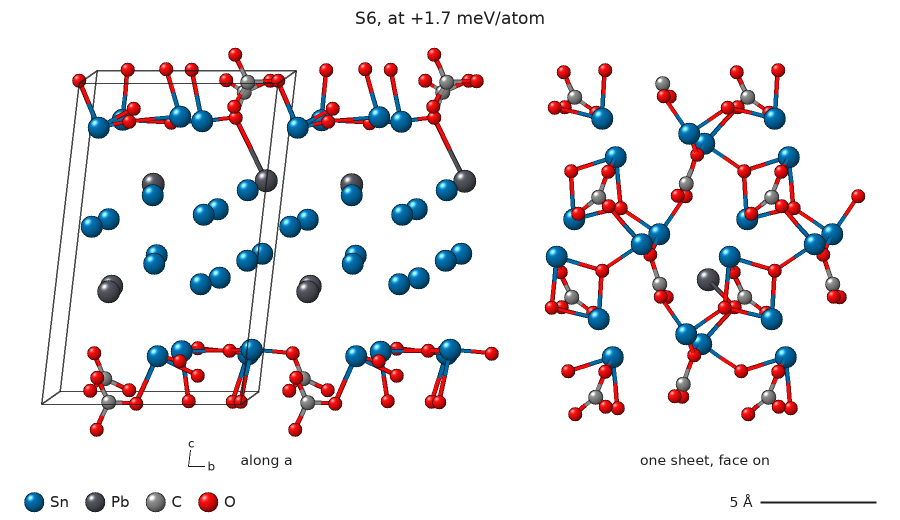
S6, at +1.7 meV/atom, seen along a (left) and as one sheet, face on (right), with its conventional cell outlined.

S7, with 44 atoms in the cell that was calculated:
P1; a 7.494, b 8.680, c 14.772, α 81.8, β 76.4, γ 89.2
Sn 0.090 0.743 0.358
Sn 0.347 0.185 0.856
Sn 0.844 0.111 0.853
Sn 0.876 0.542 0.142
Sn 0.373 0.621 0.136
Sn 0.160 0.366 0.642
Sn 0.758 0.927 0.444
Sn 0.961 0.145 0.551
Sn 0.309 0.963 0.441
Sn 0.718 0.414 0.641
Sn 0.600 0.228 0.347
Sn 0.103 0.564 0.841
Sn 0.575 0.491 0.876
Sn 0.130 0.933 0.119
Sn 0.605 0.995 0.151
Sn 0.504 0.186 0.562
Sn 0.453 0.650 0.568
Sn 0.005 0.684 0.567
Sn 0.817 0.458 0.431
Sn 0.265 0.422 0.430
Pb 0.202 0.924 0.665
Pb 0.669 0.874 0.666
Pb 0.068 0.192 0.329
Pb 0.558 0.691 0.348
C 0.395 0.249 0.053
C 0.302 0.774 0.941
C 0.787 0.829 0.993
C 0.926 0.329 0.000
O 0.219 0.891 0.974
O 0.464 0.385 0.020
O 0.409 0.688 0.983
O 0.756 0.747 0.077
O 0.285 0.744 0.861
O 0.298 0.176 0.010
O 0.100 0.675 0.136
O 0.614 0.240 0.863
O 0.990 0.473 0.999
O 0.729 0.976 0.995
O 0.843 0.251 0.073
O 0.416 0.184 0.133
O 0.963 0.287 0.916
O 0.860 0.783 0.919
O 0.384 0.861 0.141
O 0.331 0.428 0.847
Sn has 0 or 3 O at 2.03–2.32 Å; Pb has 0 or 1 O at 3.28 Å; C–O contacts of 1.23–1.34 Å.
Volume 21.00 Å³/atom. Energy +1.9 meV/atom.
By those neighbours, the Sn polyhedra share corners and edges with one another and form isolated groups and chains; no two Pb share an anion. All the bonds between cations and anions together form isolated groups and chains.

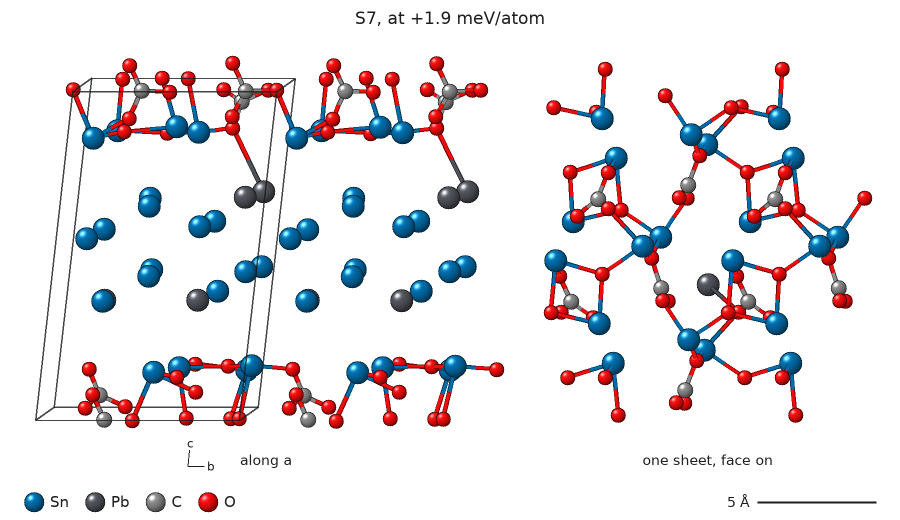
S7, at +1.9 meV/atom, seen along a (left) and as one sheet, face on (right), with its conventional cell outlined.

S8, with 44 atoms in the cell that was calculated:
P1; a 7.488, b 8.685, c 14.800, α 81.6, β 76.1, γ 89.2
Sn 0.099 0.741 0.357
Sn 0.342 0.188 0.859
Sn 0.839 0.113 0.856
Sn 0.869 0.544 0.145
Sn 0.368 0.622 0.139
Sn 0.765 0.927 0.439
Sn 0.959 0.147 0.548
Sn 0.308 0.966 0.438
Sn 0.710 0.413 0.640
Sn 0.603 0.227 0.344
Sn 0.098 0.569 0.845
Sn 0.571 0.493 0.878
Sn 0.124 0.934 0.122
Sn 0.598 0.995 0.155
Sn 0.509 0.183 0.558
Sn 0.554 0.694 0.355
Sn 0.453 0.656 0.567
Sn 0.003 0.680 0.566
Sn 0.814 0.464 0.430
Sn 0.274 0.425 0.432
Pb 0.199 0.927 0.662
Pb 0.158 0.359 0.651
Pb 0.673 0.875 0.664
Pb 0.073 0.206 0.328
C 0.390 0.251 0.055
C 0.299 0.777 0.944
C 0.783 0.831 0.996
C 0.922 0.332 0.002
O 0.216 0.893 0.977
O 0.459 0.387 0.022
O 0.406 0.691 0.986
O 0.751 0.750 0.080
O 0.282 0.747 0.864
O 0.292 0.179 0.013
O 0.095 0.676 0.139
O 0.609 0.243 0.866
O 0.984 0.476 0.001
O 0.725 0.978 0.997
O 0.839 0.253 0.076
O 0.410 0.186 0.136
O 0.958 0.289 0.919
O 0.858 0.785 0.922
O 0.378 0.863 0.143
O 0.327 0.431 0.849
Sn has 0 or 3 O at 2.03–2.33 Å; Pb has 0 to 2 C/O at 3.34–4.12 Å (uncounted ones from 3.60); C–O contacts of 1.23–1.34 Å.
Volume 21.00 Å³/atom. Energy +1.9 meV/atom.
By those neighbours, the Sn polyhedra share corners and edges with one another and form isolated groups and chains; no two Pb share an anion. All the bonds between cations and anions together form isolated groups and chains.

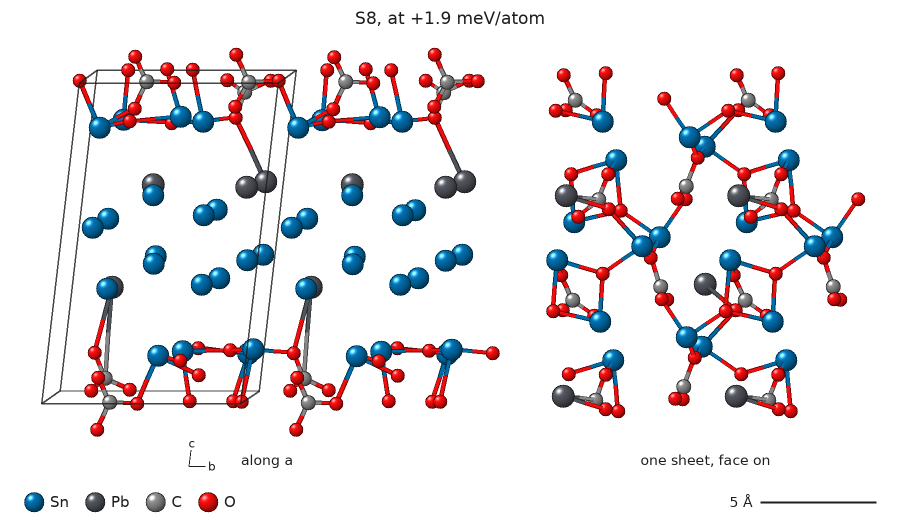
S8, at +1.9 meV/atom, seen along a (left) and as one sheet, face on (right), with its conventional cell outlined.

S9, with 44 atoms in the cell that was calculated:
P1; a 7.505, b 8.676, c 14.745, α 81.4, β 77.0, γ 89.1
Sn 0.080 0.742 0.360
Sn 0.339 0.184 0.862
Sn 0.835 0.110 0.859
Sn 0.874 0.538 0.148
Sn 0.369 0.616 0.142
Sn 0.748 0.927 0.443
Sn 0.943 0.142 0.555
Sn 0.295 0.965 0.441
Sn 0.050 0.199 0.342
Sn 0.704 0.408 0.643
Sn 0.093 0.564 0.848
Sn 0.567 0.490 0.881
Sn 0.127 0.931 0.124
Sn 0.602 0.985 0.157
Sn 0.498 0.183 0.557
Sn 0.534 0.690 0.360
Sn 0.442 0.652 0.571
Sn 0.992 0.682 0.570
Sn 0.804 0.464 0.433
Sn 0.253 0.423 0.435
Pb 0.195 0.927 0.665
Pb 0.151 0.358 0.653
Pb 0.660 0.871 0.668
Pb 0.591 0.237 0.335
C 0.394 0.246 0.059
C 0.295 0.773 0.947
C 0.781 0.825 0.998
C 0.921 0.326 0.006
O 0.213 0.889 0.980
O 0.460 0.383 0.025
O 0.403 0.686 0.988
O 0.750 0.743 0.082
O 0.274 0.743 0.867
O 0.295 0.173 0.017
O 0.097 0.672 0.141
O 0.606 0.239 0.869
O 0.984 0.470 0.005
O 0.723 0.972 0.000
O 0.841 0.247 0.079
O 0.419 0.180 0.138
O 0.956 0.283 0.922
O 0.855 0.780 0.924
O 0.380 0.856 0.146
O 0.322 0.426 0.852
Sn has 0 or 3 O at 2.03–2.32 Å; Pb has 0 or 1 O at 3.33 Å; C–O contacts of 1.22–1.34 Å.
Volume 21.02 Å³/atom. Energy +2.1 meV/atom.
By those neighbours, the Sn polyhedra share corners and edges with one another and form isolated groups and chains; no two Pb share an anion. All the bonds between cations and anions together form isolated groups and chains.

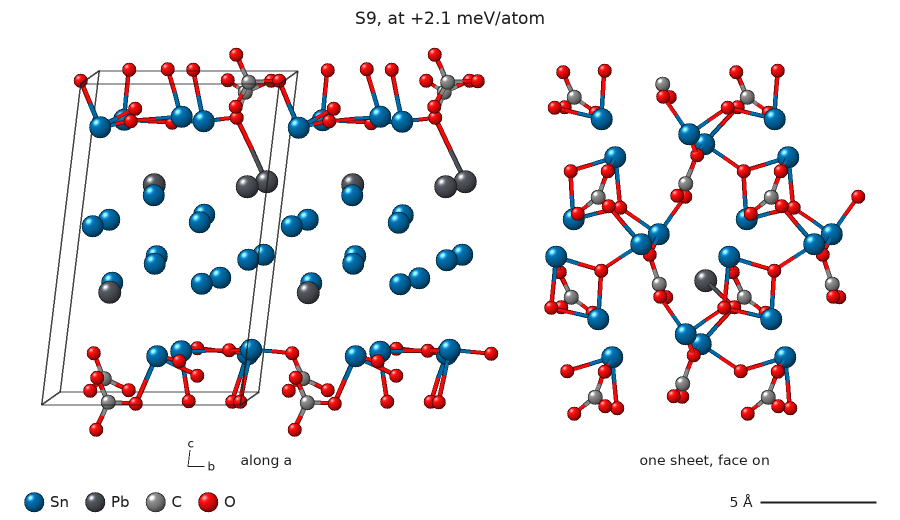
S9, at +2.1 meV/atom, seen along a (left) and as one sheet, face on (right), with its conventional cell outlined.

S10, with 44 atoms in the cell that was calculated:
P1; a 7.505, b 8.687, c 14.705, α 81.6, β 76.4, γ 89.1
Sn 0.098 0.748 0.359
Sn 0.346 0.187 0.857
Sn 0.841 0.113 0.855
Sn 0.871 0.543 0.145
Sn 0.368 0.621 0.139
Sn 0.156 0.354 0.644
Sn 0.760 0.926 0.442
Sn 0.967 0.143 0.546
Sn 0.317 0.963 0.440
Sn 0.733 0.401 0.642
Sn 0.605 0.227 0.344
Sn 0.099 0.564 0.842
Sn 0.571 0.493 0.878
Sn 0.126 0.934 0.121
Sn 0.600 0.992 0.155
Sn 0.511 0.190 0.560
Sn 0.556 0.689 0.355
Sn 0.005 0.680 0.569
Sn 0.820 0.465 0.430
Sn 0.276 0.424 0.430
Pb 0.201 0.936 0.666
Pb 0.687 0.884 0.668
Pb 0.074 0.202 0.326
Pb 0.455 0.649 0.576
C 0.393 0.250 0.055
C 0.297 0.776 0.943
C 0.782 0.830 0.995
C 0.924 0.330 0.002
O 0.214 0.892 0.976
O 0.461 0.386 0.022
O 0.403 0.688 0.984
O 0.750 0.748 0.079
O 0.279 0.746 0.862
O 0.296 0.177 0.012
O 0.095 0.677 0.139
O 0.611 0.243 0.865
O 0.987 0.475 0.001
O 0.726 0.977 0.996
O 0.842 0.252 0.076
O 0.414 0.184 0.136
O 0.961 0.288 0.918
O 0.855 0.784 0.920
O 0.380 0.862 0.142
O 0.328 0.429 0.848
Sn has 0 or 3 O at 2.03–2.32 Å; Pb has 0 to 2 C/O at 3.28–4.10 Å (uncounted ones from 3.74); C–O contacts of 1.22–1.34 Å.
Volume 20.94 Å³/atom. Energy +2.5 meV/atom.
By those neighbours, the Sn polyhedra share corners and edges with one another and form isolated groups and chains; no two Pb share an anion. All the bonds between cations and anions together form isolated groups and chains.

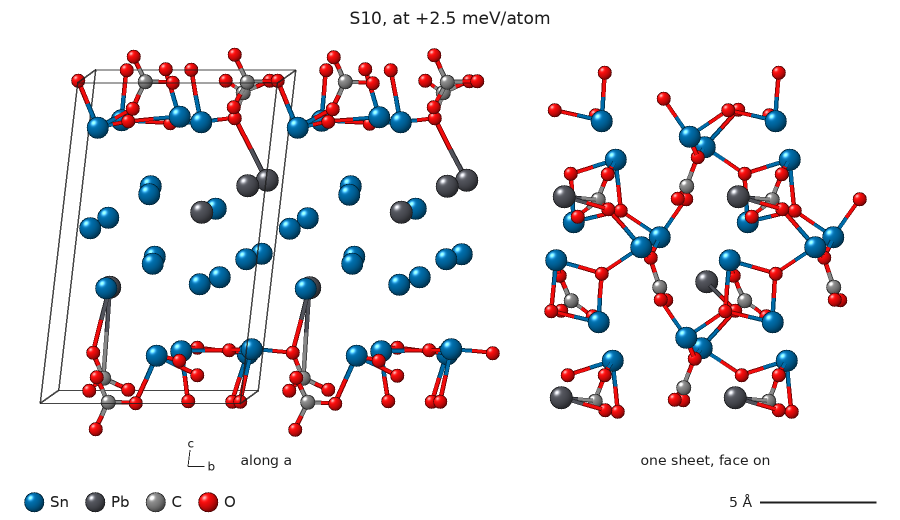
S10, at +2.5 meV/atom, seen along a (left) and as one sheet, face on (right), with its conventional cell outlined.

S11, with 44 atoms in the cell that was calculated:
P1; a 7.507, b 8.700, c 14.655, α 81.6, β 77.1, γ 89.1
Sn 0.093 0.755 0.360
Sn 0.344 0.185 0.858
Sn 0.839 0.111 0.855
Sn 0.875 0.542 0.145
Sn 0.370 0.619 0.140
Sn 0.155 0.355 0.646
Sn 0.752 0.929 0.441
Sn 0.964 0.142 0.549
Sn 0.683 0.896 0.658
Sn 0.312 0.964 0.444
Sn 0.735 0.405 0.643
Sn 0.096 0.561 0.843
Sn 0.570 0.491 0.879
Sn 0.130 0.934 0.120
Sn 0.605 0.986 0.155
Sn 0.512 0.197 0.558
Sn 0.549 0.689 0.357
Sn 0.999 0.691 0.572
Sn 0.821 0.469 0.431
Sn 0.263 0.433 0.434
Pb 0.211 0.943 0.670
Pb 0.070 0.202 0.330
Pb 0.594 0.240 0.334
Pb 0.453 0.650 0.578
C 0.398 0.247 0.056
C 0.296 0.773 0.943
C 0.783 0.828 0.995
C 0.925 0.328 0.003
O 0.217 0.891 0.976
O 0.465 0.383 0.024
O 0.402 0.685 0.985
O 0.751 0.745 0.079
O 0.275 0.744 0.863
O 0.299 0.175 0.013
O 0.098 0.676 0.139
O 0.610 0.241 0.865
O 0.987 0.472 0.002
O 0.725 0.974 0.997
O 0.846 0.249 0.077
O 0.421 0.181 0.137
O 0.960 0.285 0.919
O 0.856 0.782 0.921
O 0.383 0.859 0.143
O 0.326 0.427 0.849
Sn has 0 or 3 O at 2.03–2.31 Å; Pb has 0 or 1 O at 3.22 Å; C–O contacts of 1.22–1.34 Å.
Volume 20.97 Å³/atom. Energy +2.6 meV/atom.
By those neighbours, the Sn polyhedra share corners and edges with one another and form isolated groups and chains; no two Pb share an anion. All the bonds between cations and anions together form isolated groups and chains.

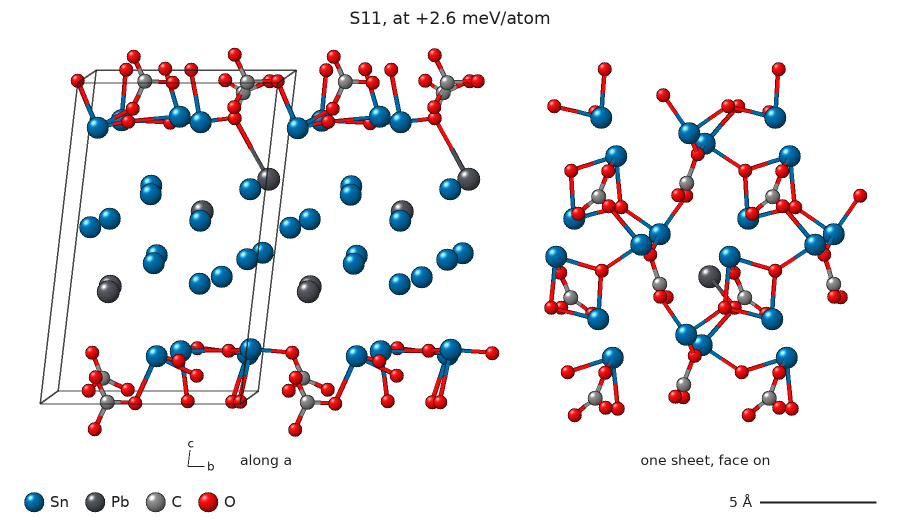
S11, at +2.6 meV/atom, seen along a (left) and as one sheet, face on (right), with its conventional cell outlined.

S12, with 44 atoms in the cell that was calculated:
P1; a 7.577, b 8.597, c 14.620, α 97.2, β 102.1, γ 90.6
Sn 0.487 0.732 0.644
Sn 0.816 0.176 0.141
Sn 0.324 0.119 0.155
Sn 0.943 0.510 0.855
Sn 0.471 0.613 0.872
Sn 0.169 0.365 0.360
Sn 0.742 0.920 0.559
Sn 0.449 0.142 0.450
Sn 0.201 0.950 0.557
Sn 0.620 0.407 0.364
Sn 0.041 0.579 0.162
Sn 0.562 0.480 0.127
Sn 0.746 0.912 0.874
Sn 0.232 0.978 0.856
Sn 0.904 0.181 0.444
Sn 0.033 0.692 0.648
Sn 0.944 0.649 0.433
Sn 0.398 0.678 0.433
Sn 0.709 0.456 0.575
Sn 0.246 0.421 0.572
Pb 0.114 0.924 0.335
Pb 0.644 0.876 0.336
Pb 0.528 0.187 0.671
Pb 0.001 0.214 0.666
C 0.705 0.314 0.947
C 0.707 0.778 0.054
C 0.192 0.845 0.011
C 0.127 0.351 0.013
O 0.777 0.892 0.023
O 0.608 0.418 0.981
O 0.546 0.723 0.019
O 0.142 0.775 0.924
O 0.796 0.719 0.126
O 0.765 0.198 0.990
O 0.740 0.663 0.869
O 0.543 0.225 0.127
O 0.028 0.479 0.009
O 0.263 0.989 0.013
O 0.180 0.289 0.944
O 0.741 0.326 0.866
O 0.160 0.306 0.097
O 0.176 0.794 0.083
O 0.469 0.868 0.856
O 0.831 0.422 0.164
Sn has 0 to 3 O at 2.03–3.57 Å (uncounted ones from 2.53, among them C); Pb has 0 or 1 O at 3.06 Å; C–O contacts of 1.22–1.34 Å.
Volume 20.98 Å³/atom. Energy +2.8 meV/atom.
By those neighbours, the Sn polyhedra share corners and edges with one another and form isolated groups and chains; no two Pb share an anion. All the bonds between cations and anions together form isolated groups and chains.

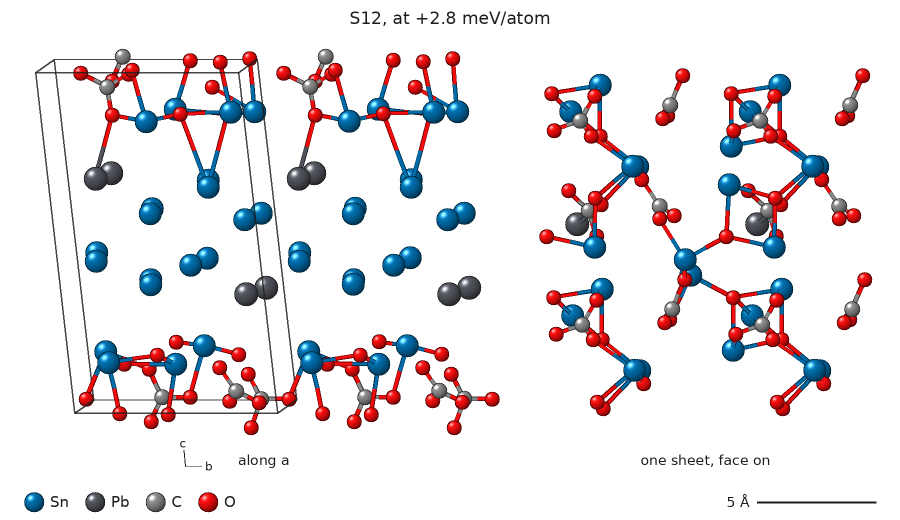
S12, at +2.8 meV/atom, seen along a (left) and as one sheet, face on (right), with its conventional cell outlined.

S13, with 44 atoms in the cell that was calculated:
P1; a 7.466, b 8.695, c 14.909, α 81.7, β 75.7, γ 89.7
Sn 0.178 0.914 0.652
Sn 0.349 0.190 0.858
Sn 0.850 0.115 0.855
Sn 0.871 0.544 0.143
Sn 0.371 0.622 0.139
Sn 0.152 0.380 0.643
Sn 0.751 0.941 0.443
Sn 0.958 0.153 0.552
Sn 0.295 0.959 0.436
Sn 0.585 0.231 0.344
Sn 0.111 0.570 0.843
Sn 0.582 0.494 0.880
Sn 0.132 0.936 0.118
Sn 0.605 0.994 0.154
Sn 0.472 0.177 0.560
Sn 0.557 0.701 0.357
Sn 0.439 0.657 0.568
Sn 0.979 0.684 0.565
Sn 0.787 0.449 0.435
Sn 0.263 0.431 0.431
Pb 0.069 0.734 0.350
Pb 0.650 0.882 0.665
Pb 0.063 0.202 0.331
Pb 0.689 0.403 0.649
C 0.399 0.249 0.054
C 0.312 0.776 0.943
C 0.789 0.833 0.995
C 0.929 0.333 0.002
O 0.232 0.894 0.976
O 0.474 0.384 0.022
O 0.415 0.687 0.986
O 0.754 0.751 0.079
O 0.298 0.747 0.863
O 0.301 0.179 0.012
O 0.098 0.677 0.137
O 0.620 0.244 0.862
O 0.990 0.478 0.001
O 0.730 0.978 0.996
O 0.848 0.252 0.075
O 0.416 0.183 0.134
O 0.965 0.291 0.918
O 0.867 0.787 0.922
O 0.381 0.861 0.145
O 0.337 0.432 0.851
Sn has 0 or 3 O at 2.04–2.32 Å; Pb has 0 or 2 O at 3.19–3.51 Å (uncounted ones from 3.44); C–O contacts of 1.23–1.34 Å.
Volume 21.08 Å³/atom. Energy +2.8 meV/atom.
By those neighbours, the Sn polyhedra share corners and edges with one another and form isolated groups and chains; no two Pb share an anion. All the bonds between cations and anions together form isolated groups and chains.

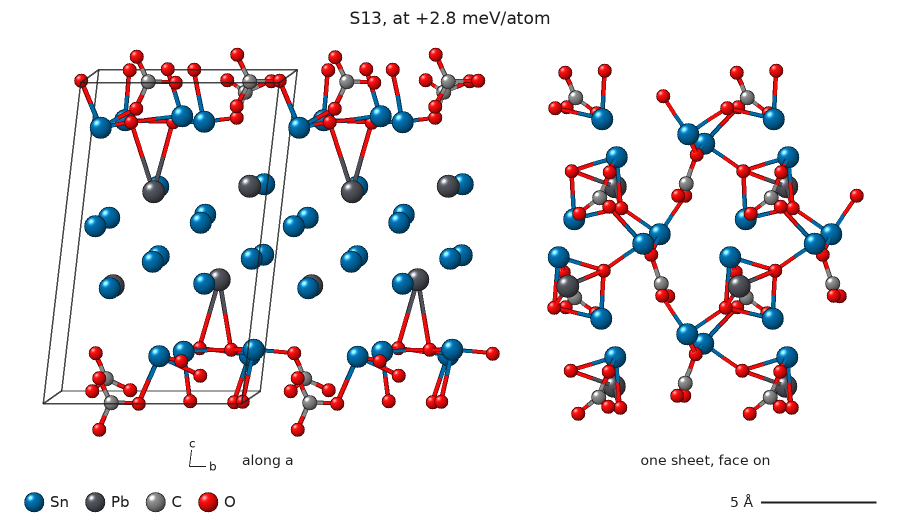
S13, at +2.8 meV/atom, seen along a (left) and as one sheet, face on (right), with its conventional cell outlined.

S14, with 44 atoms in the cell that was calculated:
P1; a 7.485, b 8.679, c 14.809, α 81.9, β 77.0, γ 89.5
Sn 0.343 0.189 0.858
Sn 0.840 0.113 0.855
Sn 0.871 0.547 0.144
Sn 0.369 0.623 0.139
Sn 0.169 0.380 0.642
Sn 0.758 0.941 0.441
Sn 0.966 0.155 0.552
Sn 0.677 0.892 0.654
Sn 0.306 0.968 0.441
Sn 0.591 0.237 0.345
Sn 0.096 0.565 0.844
Sn 0.570 0.497 0.881
Sn 0.132 0.940 0.118
Sn 0.606 0.994 0.155
Sn 0.499 0.188 0.560
Sn 0.555 0.701 0.358
Sn 0.454 0.662 0.569
Sn 0.000 0.694 0.565
Sn 0.803 0.459 0.435
Sn 0.268 0.433 0.431
Pb 0.201 0.927 0.666
Pb 0.086 0.744 0.351
Pb 0.065 0.203 0.331
Pb 0.714 0.417 0.650
C 0.400 0.250 0.055
C 0.298 0.776 0.943
C 0.782 0.833 0.995
C 0.926 0.332 0.003
O 0.221 0.895 0.976
O 0.472 0.385 0.023
O 0.402 0.687 0.986
O 0.750 0.751 0.079
O 0.279 0.747 0.863
O 0.301 0.178 0.012
O 0.097 0.680 0.138
O 0.612 0.245 0.862
O 0.986 0.478 0.002
O 0.724 0.979 0.996
O 0.848 0.253 0.076
O 0.419 0.185 0.135
O 0.958 0.290 0.919
O 0.855 0.786 0.922
O 0.382 0.863 0.143
O 0.326 0.431 0.851
Sn has 0 or 3 O at 2.04–2.33 Å; Pb has 0 to 2 O at 3.20–3.68 Å (uncounted ones from 3.48); C–O contacts of 1.23–1.34 Å.
Volume 21.09 Å³/atom. Energy +2.9 meV/atom.
By those neighbours, the Sn polyhedra share corners and edges with one another and form isolated groups and chains; no two Pb share an anion. All the bonds between cations and anions together form isolated groups and chains.

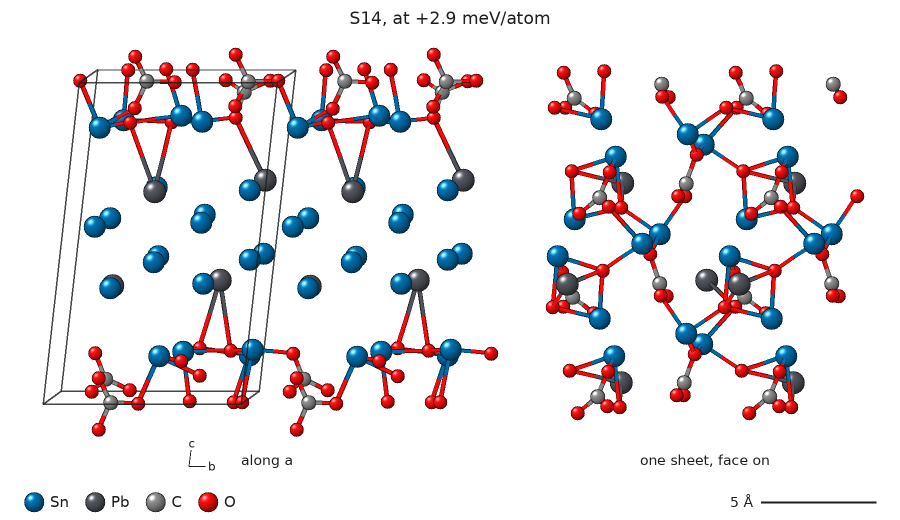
S14, at +2.9 meV/atom, seen along a (left) and as one sheet, face on (right), with its conventional cell outlined.

S15, with 44 atoms in the cell that was calculated:
P1; a 7.477, b 8.690, c 14.818, α 81.7, β 77.0, γ 89.6
Sn 0.197 0.919 0.654
Sn 0.347 0.187 0.858
Sn 0.845 0.112 0.854
Sn 0.878 0.543 0.143
Sn 0.375 0.619 0.139
Sn 0.156 0.381 0.643
Sn 0.744 0.943 0.442
Sn 0.958 0.148 0.555
Sn 0.655 0.894 0.655
Sn 0.295 0.960 0.439
Sn 0.104 0.566 0.843
Sn 0.577 0.493 0.880
Sn 0.139 0.937 0.117
Sn 0.614 0.988 0.154
Sn 0.478 0.186 0.558
Sn 0.549 0.696 0.358
Sn 0.445 0.658 0.569
Sn 0.979 0.694 0.567
Sn 0.792 0.453 0.436
Sn 0.249 0.439 0.433
Pb 0.065 0.744 0.351
Pb 0.056 0.202 0.334
Pb 0.700 0.407 0.650
Pb 0.575 0.245 0.334
C 0.407 0.246 0.055
C 0.308 0.773 0.943
C 0.788 0.830 0.995
C 0.931 0.329 0.002
O 0.231 0.892 0.975
O 0.480 0.381 0.022
O 0.412 0.684 0.986
O 0.756 0.748 0.078
O 0.290 0.744 0.864
O 0.307 0.175 0.012
O 0.103 0.676 0.137
O 0.617 0.242 0.861
O 0.991 0.475 0.001
O 0.729 0.976 0.996
O 0.855 0.249 0.076
O 0.427 0.180 0.135
O 0.963 0.288 0.919
O 0.863 0.785 0.922
O 0.388 0.858 0.144
O 0.331 0.429 0.851
Sn has 0 or 3 O at 2.03–2.32 Å; Pb has 0 or 2 O at 3.17–3.60 Å (uncounted ones from 3.50); C–O contacts of 1.23–1.34 Å.
Volume 21.09 Å³/atom. Energy +3.1 meV/atom.

S16, with 44 atoms in the cell that was calculated:
P1; a 7.503, b 8.698, c 14.758, α 81.6, β 76.0, γ 89.0
Sn 0.195 0.933 0.653
Sn 0.097 0.731 0.359
Sn 0.350 0.189 0.857
Sn 0.848 0.115 0.854
Sn 0.878 0.545 0.144
Sn 0.373 0.622 0.138
Sn 0.148 0.366 0.648
Sn 0.944 0.145 0.553
Sn 0.303 0.964 0.438
Sn 0.709 0.409 0.642
Sn 0.107 0.570 0.842
Sn 0.578 0.493 0.878
Sn 0.131 0.936 0.120
Sn 0.603 0.992 0.155
Sn 0.495 0.185 0.559
Sn 0.531 0.684 0.356
Sn 0.439 0.646 0.571
Sn 0.994 0.689 0.570
Sn 0.806 0.468 0.432
Sn 0.251 0.420 0.437
Pb 0.754 0.930 0.436
Pb 0.646 0.869 0.667
Pb 0.076 0.206 0.329
Pb 0.592 0.252 0.333
C 0.397 0.251 0.055
C 0.307 0.778 0.943
C 0.788 0.832 0.996
C 0.928 0.332 0.002
O 0.224 0.895 0.975
O 0.465 0.387 0.022
O 0.414 0.691 0.985
O 0.754 0.749 0.080
O 0.290 0.747 0.863
O 0.301 0.178 0.012
O 0.101 0.679 0.137
O 0.617 0.244 0.864
O 0.990 0.476 0.001
O 0.730 0.978 0.997
O 0.845 0.254 0.075
O 0.419 0.185 0.135
O 0.965 0.290 0.918
O 0.864 0.786 0.921
O 0.383 0.863 0.143
O 0.334 0.431 0.849
Sn has 0 or 3 O at 2.03–2.32 Å; Pb has 0 or 2 C/O at 3.38–4.15 Å (uncounted ones from 3.47); C–O contacts of 1.22–1.34 Å.
Volume 21.00 Å³/atom. Energy +3.1 meV/atom.

S17, with 44 atoms in the cell that was calculated:
P1; a 7.428, b 8.770, c 14.768, α 81.2, β 76.0, γ 89.8
Sn 0.815 0.104 0.345
Sn 0.382 0.252 0.642
Sn 0.214 0.809 0.142
Sn 0.712 0.882 0.148
Sn 0.013 0.457 0.856
Sn 0.513 0.381 0.859
Sn 0.774 0.604 0.354
Sn 0.185 0.044 0.547
Sn 0.518 0.848 0.446
Sn 0.722 0.062 0.563
Sn 0.319 0.620 0.359
Sn 0.966 0.430 0.156
Sn 0.474 0.510 0.121
Sn 0.255 0.070 0.880
Sn 0.764 0.011 0.847
Sn 0.994 0.822 0.439
Sn 0.940 0.288 0.643
Sn 0.016 0.349 0.428
Sn 0.509 0.319 0.430
Sn 0.214 0.561 0.568
Pb 0.301 0.102 0.327
Pb 0.389 0.809 0.670
Pb 0.911 0.772 0.668
Pb 0.675 0.547 0.577
C 0.461 0.753 0.945
C 0.270 0.226 0.056
C 0.791 0.168 0.006
C 0.937 0.669 0.996
O 0.226 0.108 0.025
O 0.506 0.619 0.977
O 0.412 0.316 0.013
O 0.836 0.251 0.922
O 0.175 0.254 0.137
O 0.318 0.821 0.987
O 0.237 0.326 0.863
O 0.491 0.756 0.137
O 0.995 0.524 0.998
O 0.732 0.024 0.005
O 0.931 0.751 0.922
O 0.557 0.823 0.865
O 0.891 0.709 0.080
O 0.799 0.211 0.080
O 0.531 0.144 0.853
O 0.198 0.568 0.149
Sn has 0 to 3 O at 2.03–3.53 Å (uncounted ones from 2.60, among them C); Pb has 0 or 2 C/O at 3.26–4.04 Å (uncounted ones from 3.42); C–O contacts of 1.22–1.34 Å.
Volume 20.95 Å³/atom. Energy +3.2 meV/atom.

S18, with 44 atoms in the cell that was calculated:
P1; a 7.491, b 8.669, c 14.903, α 81.7, β 75.7, γ 89.4
Sn 0.191 0.925 0.650
Sn 0.089 0.730 0.359
Sn 0.346 0.189 0.862
Sn 0.845 0.114 0.857
Sn 0.870 0.544 0.145
Sn 0.369 0.621 0.142
Sn 0.766 0.932 0.439
Sn 0.957 0.149 0.549
Sn 0.303 0.963 0.434
Sn 0.601 0.230 0.343
Sn 0.107 0.573 0.846
Sn 0.577 0.495 0.882
Sn 0.128 0.934 0.124
Sn 0.602 0.994 0.156
Sn 0.496 0.174 0.556
Sn 0.554 0.695 0.355
Sn 0.446 0.660 0.566
Sn 0.995 0.682 0.566
Sn 0.802 0.459 0.433
Sn 0.271 0.423 0.432
Pb 0.161 0.366 0.650
Pb 0.660 0.874 0.663
Pb 0.070 0.207 0.328
Pb 0.695 0.405 0.648
C 0.397 0.251 0.057
C 0.306 0.777 0.947
C 0.787 0.833 0.997
C 0.926 0.333 0.003
O 0.224 0.894 0.980
O 0.471 0.386 0.024
O 0.411 0.689 0.988
O 0.753 0.751 0.081
O 0.291 0.749 0.867
O 0.298 0.180 0.015
O 0.097 0.676 0.140
O 0.616 0.244 0.865
O 0.988 0.478 0.002
O 0.727 0.979 0.998
O 0.845 0.253 0.077
O 0.414 0.185 0.137
O 0.962 0.290 0.920
O 0.864 0.787 0.924
O 0.380 0.862 0.146
O 0.333 0.433 0.852
Sn has 0 or 3 O at 2.03–2.33 Å; Pb has 0 or 2 C/O at 3.24–4.14 Å (uncounted ones from 3.60); C–O contacts of 1.23–1.34 Å.
Volume 21.08 Å³/atom. Energy +3.2 meV/atom.

S19, with 44 atoms in the cell that was calculated:
P1; a 7.509, b 8.658, c 14.863, α 81.6, β 76.4, γ 89.3
Sn 0.203 0.928 0.651
Sn 0.083 0.738 0.358
Sn 0.345 0.188 0.861
Sn 0.843 0.113 0.856
Sn 0.876 0.543 0.145
Sn 0.371 0.620 0.141
Sn 0.758 0.934 0.437
Sn 0.956 0.143 0.552
Sn 0.660 0.884 0.653
Sn 0.301 0.961 0.437
Sn 0.103 0.571 0.846
Sn 0.574 0.496 0.881
Sn 0.132 0.936 0.123
Sn 0.606 0.990 0.155
Sn 0.496 0.181 0.553
Sn 0.549 0.691 0.356
Sn 0.450 0.660 0.566
Sn 0.989 0.690 0.568
Sn 0.805 0.463 0.434
Sn 0.258 0.431 0.435
Pb 0.160 0.368 0.651
Pb 0.067 0.207 0.331
Pb 0.699 0.404 0.648
Pb 0.592 0.242 0.333
C 0.401 0.250 0.056
C 0.304 0.777 0.946
C 0.787 0.831 0.997
C 0.928 0.331 0.003
O 0.224 0.894 0.979
O 0.474 0.385 0.024
O 0.409 0.688 0.988
O 0.754 0.749 0.080
O 0.285 0.748 0.867
O 0.302 0.179 0.014
O 0.100 0.677 0.139
O 0.614 0.244 0.864
O 0.989 0.476 0.002
O 0.727 0.977 0.998
O 0.849 0.251 0.077
O 0.421 0.184 0.136
O 0.961 0.288 0.920
O 0.863 0.785 0.924
O 0.384 0.860 0.145
O 0.330 0.432 0.852
Sn has 0 or 3 O at 2.03–2.32 Å; Pb has 0 or 2 O at 3.22–3.63 Å (uncounted ones from 3.47); C–O contacts of 1.23–1.34 Å.
Volume 21.11 Å³/atom. Energy +3.2 meV/atom.

S133, with 22 atoms in the cell that was calculated:
P1; a 5.569, b 5.647, c 16.573, α 82.3, β 80.3, γ 90.0
Sn 0.087 0.133 0.915
Sn 0.654 0.633 0.915
Sn 0.886 0.703 0.404
Sn 0.363 0.203 0.404
Sn 0.335 0.661 0.510
Sn 0.797 0.629 0.591
Sn 0.664 0.058 0.757
Sn 0.233 0.559 0.757
Sn 0.808 0.161 0.510
Sn 0.266 0.128 0.591
Pb 0.906 0.237 0.316
Pb 0.431 0.736 0.316
C 0.027 0.713 0.115
C 0.516 0.213 0.116
O 0.946 0.568 0.083
O 0.106 0.858 0.147
O 0.405 0.358 0.148
O 0.628 0.068 0.084
O 0.501 0.722 0.807
O 0.972 0.470 0.866
O 0.816 0.970 0.866
O 0.347 0.222 0.807
Sn has 0 or 3 O at 2.09–2.12 Å; C–O contacts of 1.16 Å.
Volume 23.14 Å³/atom. Energy +6.3 meV/atom.
By those neighbours, the Sn polyhedra share corners and edges with one another and form isolated groups and sheets; no two Pb share an anion. All the bonds between cations and anions together form isolated groups and sheets.

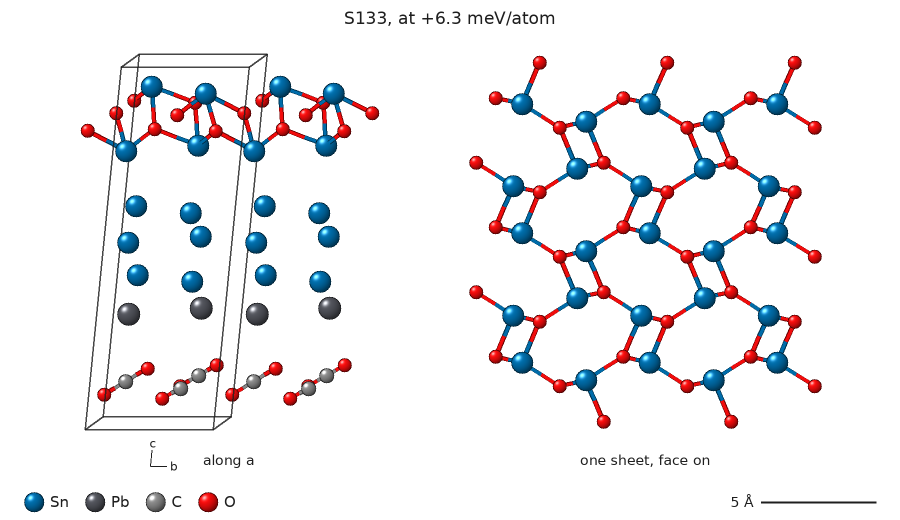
S133, at +6.3 meV/atom, seen along a (left) and as one sheet, face on (right), with its conventional cell outlined.

S219, with 22 atoms in the cell that was calculated:
P1; a 5.548, b 5.680, c 16.293, α 92.0, β 93.8, γ 90.3
Sn 0.940 0.924 0.925
Sn 0.368 0.431 0.924
Sn 0.803 0.994 0.415
Sn 0.297 0.523 0.415
Sn 0.817 0.507 0.521
Sn 0.332 0.545 0.601
Sn 0.407 0.052 0.768
Sn 0.835 0.554 0.766
Sn 0.328 0.036 0.521
Sn 0.846 0.017 0.601
Pb 0.285 0.014 0.327
Pb 0.779 0.483 0.327
C 0.627 0.963 0.124
C 0.132 0.472 0.131
O 0.454 0.046 0.093
O 0.798 0.881 0.156
O 0.964 0.380 0.098
O 0.300 0.564 0.164
O 0.560 0.371 0.818
O 0.071 0.610 0.872
O 0.219 0.110 0.876
O 0.706 0.871 0.818
Sn has 0 or 3 O at 2.08–2.12 Å; C–O contacts of 1.16 Å.
Volume 23.27 Å³/atom. Energy +7.4 meV/atom.
By those neighbours, the Sn polyhedra share corners and edges with one another and form isolated groups and sheets; no two Pb share an anion. All the bonds between cations and anions together form isolated groups and sheets.

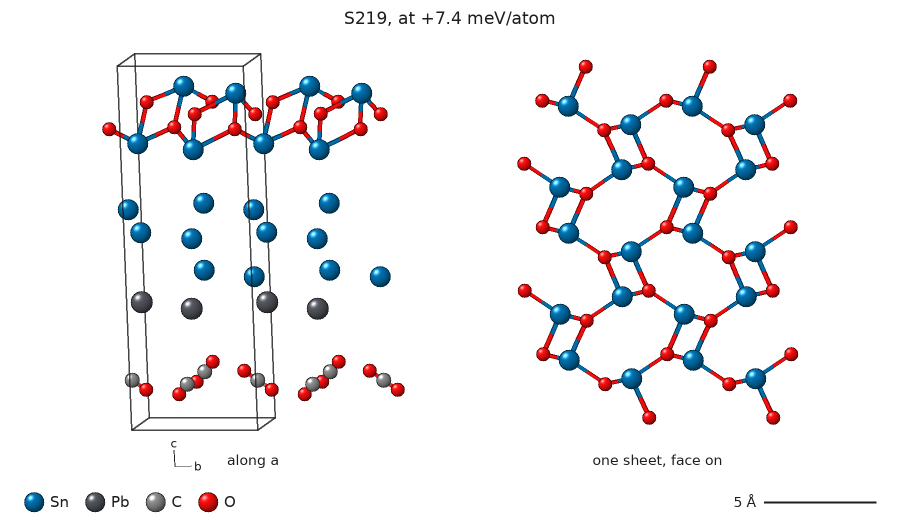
S219, at +7.4 meV/atom, seen along a (left) and as one sheet, face on (right), with its conventional cell outlined.

S252, with 22 atoms in the cell that was calculated:
Pc; a 16.418, b 5.559, c 5.655, α 90.0, β 96.6, γ 90.0
Sn 2a 0.089 0.783 0.100
Sn 2a 0.595 0.252 0.642
Sn 2a 0.491 0.749 0.603
Sn 2a 0.411 0.247 0.574
Sn 2a 0.245 0.284 0.014
Pb 2a 0.684 0.247 0.173
C 2a 0.884 0.254 0.849
O 2a 0.851 0.346 0.680
O 2a 0.917 0.162 0.018
O 2a 0.196 0.424 0.682
O 2a 0.137 0.924 0.432
Sn has 0 or 3 O at 2.09–2.12 Å; C–O contacts of 1.16 Å.
Volume 23.30 Å³/atom. Energy +7.8 meV/atom.
By those neighbours, the Sn polyhedra share corners and edges with one another and form isolated groups and sheets; no two Pb share an anion. All the bonds between cations and anions together form isolated groups and sheets.

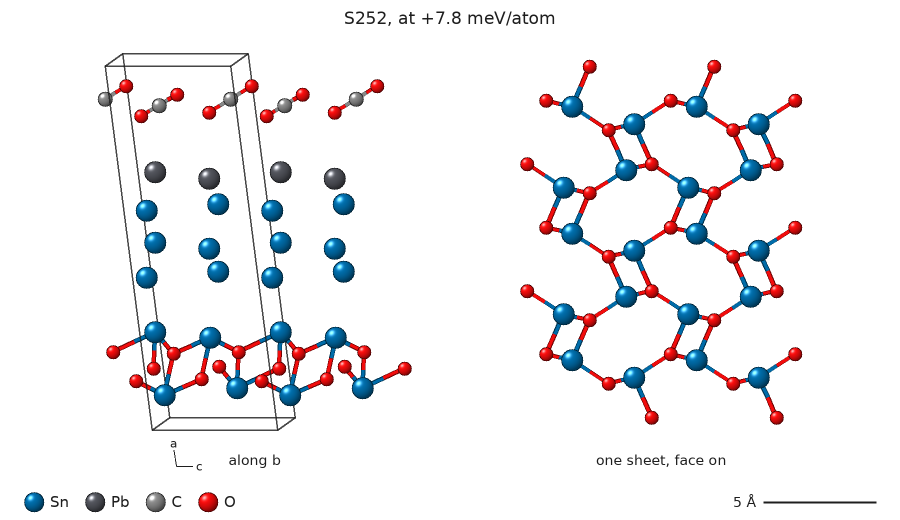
S252, at +7.8 meV/atom, seen along b (left) and as one sheet, face on (right), with its conventional cell outlined.

S258, with 44 atoms in the cell that was calculated:
P1; a 5.676, b 11.101, c 16.310, α 86.2, β 87.8, γ 89.9
Sn 0.180 0.616 0.086
Sn 0.673 0.332 0.085
Sn 0.270 0.549 0.597
Sn 0.746 0.794 0.595
Sn 0.782 0.553 0.492
Sn 0.763 0.311 0.410
Sn 0.301 0.351 0.244
Sn 0.801 0.565 0.242
Sn 0.253 0.310 0.491
Sn 0.293 0.568 0.411
Sn 0.236 0.790 0.676
Sn 0.180 0.118 0.084
Sn 0.675 0.830 0.086
Sn 0.267 0.047 0.596
Sn 0.739 0.294 0.596
Sn 0.779 0.054 0.491
Sn 0.299 0.854 0.243
Sn 0.801 0.068 0.241
Sn 0.258 0.810 0.490
Sn 0.288 0.070 0.410
Pb 0.760 0.534 0.685
Pb 0.758 0.035 0.684
Pb 0.769 0.810 0.402
Pb 0.229 0.289 0.684
C 0.245 0.958 0.886
C 0.744 0.718 0.877
C 0.245 0.461 0.887
C 0.733 0.212 0.879
O 0.338 0.545 0.855
O 0.161 0.872 0.919
O 0.660 0.803 0.846
O 0.829 0.632 0.908
O 0.620 0.426 0.192
O 0.857 0.182 0.133
O 0.357 0.256 0.137
O 0.120 0.500 0.192
O 0.328 0.044 0.852
O 0.152 0.375 0.918
O 0.647 0.296 0.846
O 0.818 0.127 0.911
O 0.621 0.926 0.192
O 0.858 0.681 0.135
O 0.357 0.756 0.137
O 0.119 0.002 0.191
Sn has 0 or 3 O at 2.08–2.12 Å; C–O contacts of 1.16 Å.
Volume 23.29 Å³/atom. Energy +7.8 meV/atom.
By those neighbours, the Sn polyhedra share corners and edges with one another and form isolated groups and sheets; no two Pb share an anion. All the bonds between cations and anions together form isolated groups and sheets.

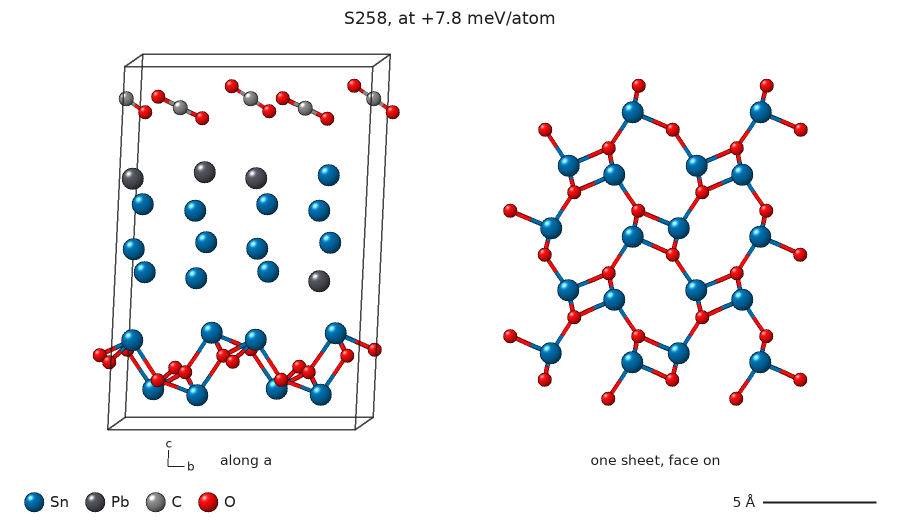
S258, at +7.8 meV/atom, seen along a (left) and as one sheet, face on (right), with its conventional cell outlined.

S291, with 22 atoms in the cell that was calculated:
P1; a 5.562, b 5.649, c 16.541, α 86.9, β 80.7, γ 90.0
Sn 0.657 0.364 0.895
Sn 0.090 0.864 0.896
Sn 0.374 0.063 0.382
Sn 0.348 0.550 0.486
Sn 0.895 0.569 0.384
Sn 0.912 0.080 0.304
Sn 0.283 0.039 0.568
Sn 0.233 0.527 0.739
Sn 0.666 0.023 0.739
Sn 0.822 0.057 0.488
Pb 0.807 0.545 0.578
Pb 0.439 0.574 0.295
C 0.524 0.002 0.099
C 0.032 0.496 0.098
O 0.414 0.155 0.131
O 0.633 0.848 0.067
O 0.953 0.346 0.064
O 0.111 0.647 0.131
O 0.349 0.835 0.789
O 0.821 0.053 0.847
O 0.975 0.553 0.847
O 0.506 0.336 0.786
Sn has 0 or 3 O at 2.08–2.12 Å; C–O contacts of 1.16 Å.
Volume 23.28 Å³/atom. Energy +8.2 meV/atom.
By those neighbours, the Sn polyhedra share corners and edges with one another and form isolated groups and sheets; no two Pb share an anion. All the bonds between cations and anions together form isolated groups and sheets.

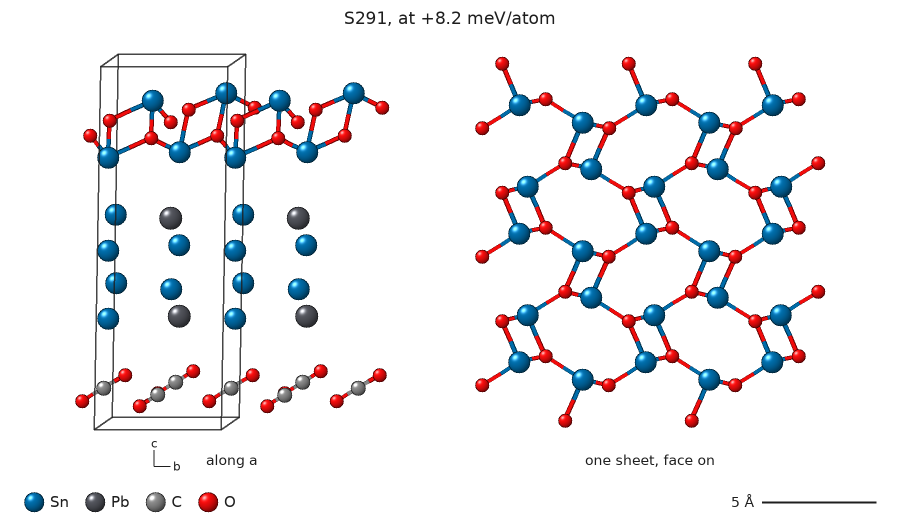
S291, at +8.2 meV/atom, seen along a (left) and as one sheet, face on (right), with its conventional cell outlined.

S363, with 22 atoms in the cell that was calculated:
Pc; a 16.389, b 5.572, c 5.667, α 90.0, β 96.0, γ 90.0
Sn 2a 0.090 0.789 0.134
Sn 2a 0.597 0.761 0.157
Sn 2a 0.492 0.737 0.621
Sn 2a 0.247 0.289 0.039
Sn 2a 0.412 0.766 0.094
Pb 2a 0.684 0.262 0.186
C 2a 0.884 0.248 0.870
O 2a 0.849 0.179 0.694
O 2a 0.919 0.316 0.046
O 2a 0.195 0.427 0.711
O 2a 0.141 0.927 0.462
Sn has 0 or 3 O at 2.08–2.11 Å; C–O contacts of 1.16 Å.
Volume 23.39 Å³/atom. Energy +9.0 meV/atom.
By those neighbours, the Sn polyhedra share corners and edges with one another and form isolated groups and sheets; no two Pb share an anion. All the bonds between cations and anions together form isolated groups and sheets.

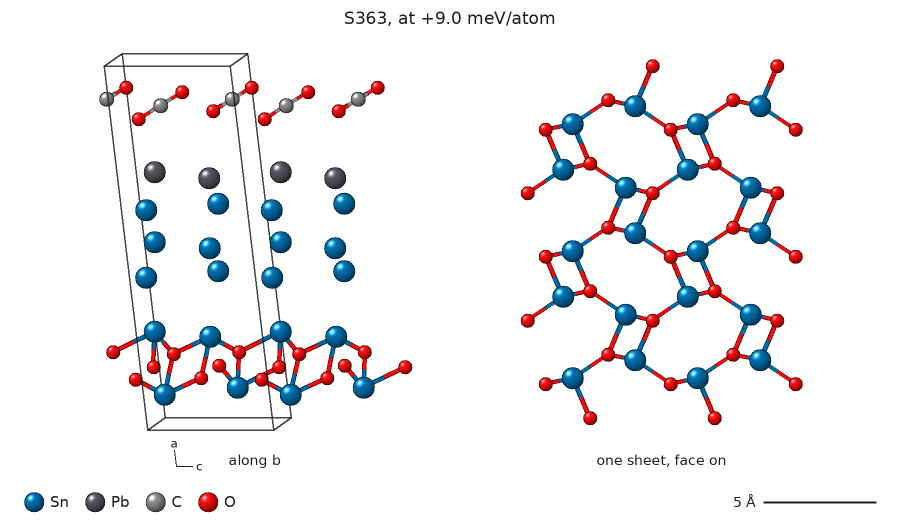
S363, at +9.0 meV/atom, seen along b (left) and as one sheet, face on (right), with its conventional cell outlined.

The lowest state's formation energy from the elements is -0.820 eV per atom. It lies at +249.7 meV/atom against the lowest mixture of the competing phases that were tried. At 0 K in this potential, Sn5PbCO4 is unstable against decomposition into Pb, SnO2, C and Sn. In this potential, at 100, 200, 300 and 450 K Sn5PbCO4 is unstable, and would split into C, Pb, Sn and SnO2; at 600 K it is unstable, and would split into C, Sn, SnO2 and SnPb4; at 750 and 900 K it is unstable, and would split into C, Sn, SnO and SnPb4.
